# Inelastic neutron scattering: SrSn3PbTe9, polymorph F3

The nominal charges in SrSn3PbTe9 are Sr +2, Sn +4, Pb +4 and Te -2.

The phonons here are calculated in the learned interatomic potential that was used for the structure search.

A neutron that creates a phonon loses that phonon's energy, so the scattering at each momentum transfer Q maps the spectrum. For one mode of angular frequency ω and eigenvector e, the strength is |Σ b·exp(−Q·U·Q/2)·(Q·e)/√m|²·(n + 1)·ħ/(2ω). Σ runs over the primitive cell's N atoms, b is the natural element's coherent scattering length in pymatgen's table, U the atom's mean square displacement, m its mass and n the mode's occupation. The dynamical matrix is taken at Q with the atoms' positions in its phases, so e already holds the phase factor through which the atoms interfere. S(Q, E) is the sum of the strengths in an energy bin, averaged over the directions of Q, and divided by N and by the bin's width. Modes under 0.1 THz are left out.

Polymorph F3 is an ensemble of orderings. This covers ordering F3-1 (P1, 42 atoms) and ordering F3-48 (P1, 42 atoms), which stand for 72% and 27% of its weight at 300 K, each for itself and for any uncalculated orderings that are assigned to it.

## Ordering F3-1

The phonons are the learned potential's, from a supercell of 1260 atoms. In each of 40 shells of Q, 0.25 1/Å thick, 100 vectors were drawn at random. The table gives S(Q, E) in thousandths of fm² per meV and atom, averaged over ranges of Q in 1/Å. Empty rows are skipped. Below the optical modes the scattering comes from few of the vectors, and is the least sure. Warming fills the low modes, but its thermal factor also weakens every one-phonon line, so the warm spectrum can lie under the cold one at high energies.

| Energy (meV) | 20 K, Q 0 to 2 | 20 K, Q 2 to 4 | 20 K, Q 4 to 6 | 20 K, Q 6 to 8 | 20 K, Q 8 to 10 | 300 K, Q 2 to 10 |
| --- | --- | --- | --- | --- | --- | --- |
| 0.0 to 0.5 | 0.0 | 1.0 | 9.0 | 8.6 | 2.9 | 34.6 |
| 0.5 to 1.0 | 0.4 | 3.2 | 57.0 | 80.7 | 137.0 | 359.3 |
| 1.0 to 1.5 | 0.4 | 12.1 | 45.7 | 69.3 | 177.8 | 337.3 |
| 1.5 to 2.0 | 0.5 | 22.6 | 85.4 | 111.8 | 236.8 | 463.3 |
| 2.0 to 2.6 | 1.4 | 29.8 | 95.4 | 169.0 | 276.0 | 497.7 |
| 2.6 to 3.1 | 5.1 | 45.7 | 158.8 | 263.0 | 438.8 | 677.7 |
| 3.1 to 3.6 | 7.8 | 84.8 | 244.8 | 429.7 | 676.7 | 896.7 |
| 3.6 to 4.1 | 6.7 | 77.6 | 209.6 | 355.3 | 535.7 | 738.3 |
| 4.1 to 4.6 | 7.0 | 74.5 | 197.8 | 357.3 | 590.0 | 712.4 |
| 4.6 to 5.1 | 8.4 | 87.1 | 239.6 | 435.7 | 633.8 | 804.2 |
| 5.1 to 5.6 | 8.9 | 86.6 | 257.9 | 441.6 | 678.5 | 799.1 |
| 5.6 to 6.1 | 7.8 | 83.5 | 229.5 | 419.0 | 608.5 | 710.9 |
| 6.1 to 6.6 | 6.8 | 70.6 | 188.6 | 354.1 | 558.5 | 589.9 |
| 6.6 to 7.2 | 6.7 | 60.5 | 158.2 | 291.2 | 444.5 | 453.0 |
| 7.2 to 7.7 | 6.3 | 53.7 | 146.7 | 263.6 | 411.4 | 395.2 |
| 7.7 to 8.2 | 6.6 | 49.6 | 136.4 | 237.2 | 371.9 | 339.1 |
| 8.2 to 8.7 | 6.3 | 43.9 | 116.6 | 207.8 | 341.7 | 286.3 |
| 8.7 to 9.2 | 6.5 | 45.8 | 118.1 | 210.6 | 317.2 | 274.6 |
| 9.2 to 9.7 | 7.1 | 45.4 | 113.3 | 212.5 | 327.9 | 264.9 |
| 9.7 to 10.2 | 7.3 | 45.7 | 121.5 | 228.2 | 349.7 | 274.3 |
| 10.2 to 10.7 | 7.0 | 43.9 | 110.9 | 222.2 | 322.6 | 250.2 |
| 10.7 to 11.2 | 6.3 | 35.7 | 93.3 | 179.9 | 266.3 | 197.0 |
| 11.2 to 11.7 | 7.5 | 43.4 | 116.9 | 206.2 | 323.4 | 226.8 |
| 11.7 to 12.3 | 7.9 | 48.2 | 123.7 | 227.7 | 347.4 | 237.3 |
| 12.3 to 12.8 | 7.3 | 40.3 | 108.0 | 202.0 | 308.0 | 203.9 |
| 12.8 to 13.3 | 6.4 | 35.8 | 92.7 | 176.8 | 255.0 | 169.1 |
| 13.3 to 13.8 | 4.2 | 23.7 | 67.0 | 122.6 | 177.5 | 111.9 |
| 13.8 to 14.3 | 3.5 | 22.0 | 51.9 | 99.0 | 154.6 | 89.9 |
| 14.3 to 14.8 | 3.1 | 19.3 | 44.3 | 87.9 | 132.7 | 76.0 |
| 14.8 to 15.3 | 3.4 | 19.2 | 47.1 | 86.3 | 129.3 | 74.9 |
| 15.3 to 15.8 | 3.2 | 18.1 | 43.4 | 82.7 | 129.8 | 71.9 |
| 15.8 to 16.3 | 2.4 | 12.2 | 31.3 | 57.9 | 86.6 | 49.3 |
| 16.3 to 16.9 | 2.2 | 12.7 | 31.5 | 62.6 | 90.4 | 50.8 |
| 16.9 to 17.4 | 1.5 | 7.4 | 21.9 | 43.0 | 60.3 | 34.2 |
| 17.4 to 17.9 | 2.9 | 18.4 | 41.0 | 79.6 | 122.4 | 67.2 |
| 17.9 to 18.4 | 3.5 | 19.1 | 44.6 | 82.2 | 139.1 | 70.1 |
| 18.4 to 18.9 | 2.0 | 13.2 | 29.7 | 58.4 | 92.2 | 46.4 |
| 18.9 to 19.4 | 0.8 | 4.6 | 9.9 | 20.8 | 31.8 | 15.3 |
| 19.4 to 19.9 | 0.5 | 3.0 | 5.9 | 11.1 | 19.6 | 8.8 |

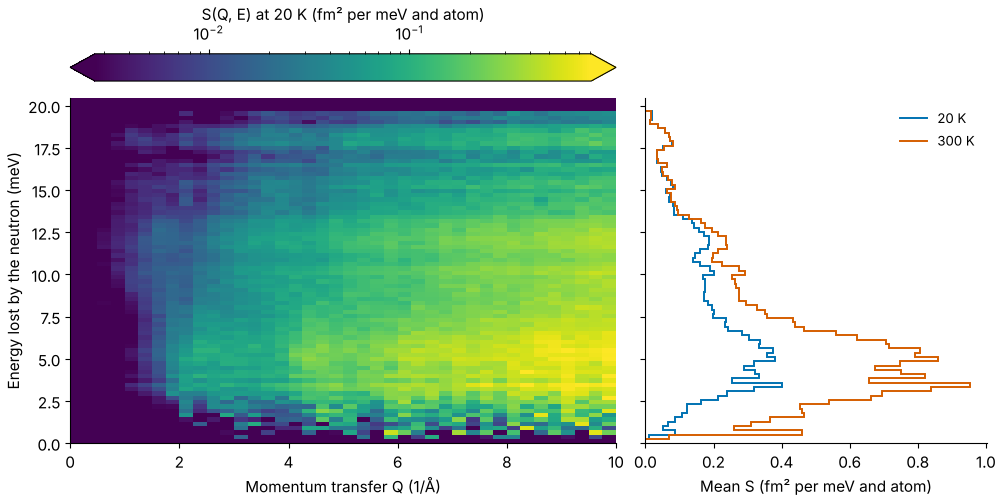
The coherent one-phonon scattering by a powder of ordering F3-1 at 20 K (left, on a logarithmic scale), and its mean over Q from 2 to 10 1/Å at two temperatures (right). The speckle comes from sampling 100 vectors in each shell of Q.

These are the peaks of the mean spectrum at 20 K. A peak is a bin, 0.26 meV wide, that stands over three combined standard errors above the dip between it and any higher one. The search starts after the first bin that lies wholly above 0.1 THz, and at most the ten highest are listed.

| Energy (meV) | THz | S (fm² per meV and atom) | Standard error of S over ten batches of directions |
| --- | --- | --- | --- |
| 3.4 | 0.83 | 0.4000 | ±0.0137 |
| 4.0 | 0.96 | 0.3344 | ±0.0085 |
| 5.0 | 1.20 | 0.3799 | ±0.0112 |
| 10.1 | 2.44 | 0.2019 | ±0.0043 |
| 12.1 | 2.93 | 0.1875 | ±0.0024 |
| 15.2 | 3.67 | 0.0814 | ±0.0014 |
| 16.5 | 3.98 | 0.0633 | ±0.0011 |
| 17.8 | 4.29 | 0.0794 | ±0.0021 |
| 19.5 | 4.72 | 0.0198 | ±0.0010 |

## Ordering F3-48

The phonons are the learned potential's, from a supercell of 1260 atoms. In each of 40 shells of Q, 0.25 1/Å thick, 100 vectors were drawn at random. The table gives S(Q, E) in thousandths of fm² per meV and atom, averaged over ranges of Q in 1/Å. Empty rows are skipped. Below the optical modes the scattering comes from few of the vectors, and is the least sure. Warming fills the low modes, but its thermal factor also weakens every one-phonon line, so the warm spectrum can lie under the cold one at high energies.

| Energy (meV) | 20 K, Q 0 to 2 | 20 K, Q 2 to 4 | 20 K, Q 4 to 6 | 20 K, Q 6 to 8 | 20 K, Q 8 to 10 | 300 K, Q 2 to 10 |
| --- | --- | --- | --- | --- | --- | --- |
| 0.0 to 0.5 | 0.1 | 0.3 | 0.5 | 64.7 | 41.3 | 142.3 |
| 0.5 to 1.0 | 0.4 | 2.1 | 60.8 | 61.7 | 89.7 | 298.8 |
| 1.0 to 1.5 | 0.3 | 22.8 | 57.6 | 128.4 | 149.5 | 437.5 |
| 1.5 to 2.0 | 0.6 | 18.1 | 77.8 | 89.4 | 223.3 | 415.3 |
| 2.0 to 2.6 | 1.0 | 20.0 | 90.7 | 106.3 | 268.0 | 428.0 |
| 2.6 to 3.1 | 2.3 | 41.1 | 124.6 | 217.8 | 356.2 | 586.7 |
| 3.1 to 3.6 | 6.6 | 60.0 | 174.2 | 295.2 | 487.3 | 697.1 |
| 3.6 to 4.1 | 7.9 | 88.0 | 236.4 | 414.1 | 659.2 | 882.6 |
| 4.1 to 4.6 | 7.1 | 91.5 | 259.3 | 460.4 | 680.4 | 909.0 |
| 4.6 to 5.1 | 10.0 | 100.1 | 283.6 | 516.2 | 757.8 | 942.9 |
| 5.1 to 5.6 | 7.6 | 80.2 | 220.9 | 396.2 | 593.7 | 699.4 |
| 5.6 to 6.1 | 7.9 | 79.7 | 221.5 | 418.6 | 607.9 | 676.2 |
| 6.1 to 6.7 | 7.4 | 70.6 | 186.9 | 356.4 | 543.7 | 562.7 |
| 6.7 to 7.2 | 7.6 | 65.6 | 172.7 | 315.1 | 497.4 | 483.4 |
| 7.2 to 7.7 | 6.7 | 59.5 | 153.3 | 273.2 | 433.4 | 401.9 |
| 7.7 to 8.2 | 6.0 | 45.7 | 128.1 | 218.0 | 343.2 | 304.4 |
| 8.2 to 8.7 | 6.1 | 42.6 | 115.5 | 204.5 | 335.3 | 273.3 |
| 8.7 to 9.2 | 6.6 | 44.3 | 115.7 | 215.8 | 330.4 | 269.6 |
| 9.2 to 9.7 | 6.5 | 41.8 | 106.9 | 198.9 | 299.2 | 240.5 |
| 9.7 to 10.2 | 6.9 | 43.2 | 114.5 | 219.4 | 323.9 | 251.3 |
| 10.2 to 10.7 | 6.6 | 42.7 | 108.1 | 204.8 | 308.3 | 230.7 |
| 10.7 to 11.3 | 5.9 | 33.3 | 88.4 | 170.8 | 252.4 | 182.1 |
| 11.3 to 11.8 | 7.1 | 42.2 | 111.9 | 207.5 | 311.9 | 215.7 |
| 11.8 to 12.3 | 7.5 | 44.3 | 114.7 | 206.7 | 320.4 | 212.3 |
| 12.3 to 12.8 | 6.7 | 36.5 | 101.0 | 177.3 | 266.7 | 175.4 |
| 12.8 to 13.3 | 6.5 | 36.6 | 93.6 | 178.2 | 270.0 | 168.4 |
| 13.3 to 13.8 | 4.8 | 28.0 | 70.8 | 135.5 | 199.5 | 120.7 |
| 13.8 to 14.3 | 3.9 | 22.7 | 56.6 | 104.4 | 157.8 | 90.3 |
| 14.3 to 14.8 | 3.4 | 19.3 | 44.0 | 86.6 | 129.5 | 71.8 |
| 14.8 to 15.4 | 3.7 | 19.9 | 50.5 | 93.3 | 141.0 | 78.0 |
| 15.4 to 15.9 | 3.5 | 20.9 | 47.5 | 92.3 | 144.0 | 77.3 |
| 15.9 to 16.4 | 2.9 | 16.1 | 40.5 | 76.3 | 115.0 | 61.9 |
| 16.4 to 16.9 | 2.5 | 14.2 | 36.7 | 69.5 | 103.5 | 55.5 |
| 16.9 to 17.4 | 2.0 | 9.9 | 26.6 | 54.5 | 79.5 | 42.6 |
| 17.4 to 17.9 | 2.8 | 16.1 | 38.5 | 72.4 | 110.2 | 60.3 |
| 17.9 to 18.4 | 2.7 | 16.4 | 36.3 | 65.2 | 115.8 | 56.5 |
| 18.4 to 18.9 | 1.7 | 10.2 | 24.2 | 46.1 | 70.7 | 35.4 |
| 18.9 to 19.5 | 0.8 | 4.6 | 9.5 | 20.0 | 32.5 | 14.6 |
| 19.5 to 20.0 | 0.6 | 3.2 | 6.9 | 12.7 | 21.3 | 9.4 |

These are the peaks of the mean spectrum at 20 K. A peak is a bin, 0.26 meV wide, that stands over three combined standard errors above the dip between it and any higher one. The search starts after the first bin that lies wholly above 0.1 THz, and at most the ten highest are listed.

| Energy (meV) | THz | S (fm² per meV and atom) | Standard error of S over ten batches of directions |
| --- | --- | --- | --- |
| 5.0 | 1.21 | 0.4190 | ±0.0098 |
| 5.8 | 1.39 | 0.3368 | ±0.0051 |
| 9.1 | 2.20 | 0.1847 | ±0.0034 |
| 10.1 | 2.44 | 0.1837 | ±0.0029 |
| 11.9 | 2.88 | 0.1727 | ±0.0028 |
| 15.0 | 3.62 | 0.0843 | ±0.0029 |
| 15.5 | 3.74 | 0.0827 | ±0.0013 |
| 16.8 | 4.05 | 0.0693 | ±0.0024 |
| 18.0 | 4.36 | 0.0724 | ±0.0016 |
| 19.6 | 4.73 | 0.0220 | ±0.0011 |

## Limits

As a test, six supercells were drawn from the harmonic phonons' own distribution of displacements, with zero-point motion. This is the rms force that the harmonic constants miss in them, as a share of the whole, at the first of 100, 300 and 600 K where it passes 40%. The test's supercell is smaller than the phonons', and has harmonic constants of its own. A large share need not shift an element's mean frequency much.

| T (K) | All atoms of ordering F3-1 | Sr | Sn | Te | Pb |
| --- | --- | --- | --- | --- | --- |
| 300 | 39% | 23% | 42% | 38% | 42% |
| 600 | 50% | 36% | 53% | 49% | 55% |

| T (K) | All atoms of ordering F3-48 | Sr | Sn | Pb | Te |
| --- | --- | --- | --- | --- | --- |
| 600 | 50% | 35% | 55% | 54% | 48% |

The bars cover the sampling alone. Incoherent scattering, absorption, scattering by several phonons and the modes' widths are left out, as is which Q and E an instrument can reach. With the force constants interpolated between the supercell's own wave vectors, ordering F3-1 has imaginary modes down to 0.20i THz, which are left out of any sum that meets them. At q = (−1/18, 2/9, 1/9) in the conventional cell's reciprocal axes, interpolation gives 0.20i THz, and a supercell that holds that wave vector gives 0.28 THz. So that mode is an artefact of the interpolation. In ordering F3-1 50% of the rms force at 600 K isn't harmonic, so its values at that temperature and above are rough. For Pb in ordering F3-1 42% of the rms force isn't harmonic at 300 K, so that element's motion is rough from there. In ordering F3-48 50% of the rms force at 600 K isn't harmonic, so its values at that temperature and above are rough. No separate long-range electric term is added to the phonons, so the splitting of longitudinal from transverse optical modes is missing at Γ and rough near it.
